# Field gradients at the nuclei: KRbV3AgO9, polymorph F1

The nominal charges in KRbV3AgO9 are K +1, Rb +1, V +5, Ag +1 and O -2.

A nucleus with a spin above 1/2 isn't spherical, so its energy depends on its direction in the gradient of the electric field at its site. That gradient is a traceless tensor, zero at a cubic site, and comes mostly from the atom's own p and d electrons close to the nucleus. It is therefore a sensitive mark of how a site is bonded. Its principal values are ordered so that |Vxx| ≤ |Vyy| ≤ |Vzz|, and it is described by Vzz and the asymmetry η = |Vxx − Vyy|/|Vzz|. The sign of Vzz means little where η is near 1.

VASP finds the tensor from the all-electron density that the PAW method rebuilds inside each atom. The structures are held as they were relaxed in r²SCAN+rVV10, and the dispersion term, which hardly touches the density, is left out here. Each run is made in r²SCAN and again in LAK, a meta-GGA of another design, and the difference is the error bar. Each functional has its own zero of total energy, so the two energies can't be compared. The bar shows how far a value hangs on the functional, and leaves out the error of the structure, vibrations and spin–orbit coupling. Like atoms' values are averaged. A gradient under 0.005×10²¹ V/m² is within the numerical noise, and gets no η or coupling.

The coupling C_Q = eQVzz/h sets the levels of H = h C_Q [3Iz² − I(I + 1) + η(Ix² − Iy²)]/(4I(2I − 1)), whose transitions in no magnetic field are the lines of quadrupole resonance. Nuclear constants, which are inputs: ¹⁷O, spin 5/2, Q = -25.6 mb; ³⁹K, spin 3/2, Q = 60.3 mb; ⁵¹V, spin 7/2, Q = -52 mb; ⁸⁷Rb, spin 3/2, Q = 133.5 mb. The usual NMR nuclei of Ag have no quadrupole moment, so their gradients split no NMR line.

Ordering of polymorph F1: F1-1, C2/c, 60 atoms, standing for orderings with 81% of the polymorph's weight at 300 K.

For reference, KV2AgO6 and RbVO3 are relaxed in the same way and put through the same calculation. They made up the lowest mixture of competing phases at 0 K in the learned potential of the structure search. DFT may favour another mixture, so a sample that split could hold other phases, with other spectra.

## KRbV3AgO9, polymorph F1, ordering F1-1

Within 0.02 Å its space group is C2/c, and its cell of 60 atoms has these vectors in Å, which fix x, y and z: a₁ = (8.5623, -5.1720, -0.0002); a₂ = (8.5623, 5.1720, -0.0002); a₃ = (-3.5101, 0.0000, 10.5909). Each atom's number in VASP's tables for this cell (a supercell has its own), its site and its fractional coordinates are:

```
  1 O1    0.87648 0.89440 0.49551
  2 O2    0.74812 0.77726 0.67868
  3 O3    0.47369 0.40834 0.85295
  4 O2    0.25188 0.22274 0.32132
  5 O4    0.55866 0.02836 0.39218
  6 O5    0.64795 0.09706 0.77343
  7 O4    0.44134 0.97164 0.60782
  8 O6    0.71392 0.21049 0.55199
  9 O7    0.77969 0.05950 0.30634
 10 O8    0.56298 0.90534 0.85480
 11 O7    0.22031 0.94050 0.69366
 12 O9    0.78444 0.41988 0.48003
 13 O2    0.22274 0.25188 0.82132
 14 O1    0.10560 0.12352 0.00449
 15 O2    0.77726 0.74812 0.17868
 16 O3    0.59166 0.52631 0.64705
 17 O5    0.90294 0.35205 0.72657
 18 O4    0.97164 0.44134 0.10782
 19 O6    0.78950 0.28608 0.94801
 20 O4    0.02836 0.55866 0.89218
 21 O8    0.09466 0.43702 0.64520
 22 O7    0.94050 0.22031 0.19366
 23 O9    0.58012 0.21556 0.01997
 24 O7    0.05950 0.77969 0.80634
 25 O3    0.52631 0.59166 0.14705
 26 O3    0.40834 0.47369 0.35295
 27 O1    0.12352 0.10560 0.50449
 28 O1    0.89440 0.87648 0.99551
 29 O6    0.21049 0.71392 0.05199
 30 O6    0.28608 0.78950 0.44801
 31 O5    0.09706 0.64795 0.27343
 32 O5    0.35205 0.90294 0.22657
 33 O9    0.41988 0.78444 0.98003
 34 O9    0.21556 0.58012 0.51997
 35 O8    0.90534 0.56298 0.35480
 36 O8    0.43702 0.09466 0.14520
 37 K1    0.94355 0.05645 0.75000
 38 K2    0.33767 0.66233 0.75000
 39 K2    0.66233 0.33767 0.25000
 40 K1    0.05645 0.94355 0.25000
 41 V1    0.73880 0.04240 0.43316
 42 V2    0.60557 0.93222 0.73244
 43 V3    0.61727 0.25609 0.90254
 44 V2    0.39443 0.06777 0.26756
 45 V2    0.06777 0.39443 0.76756
 46 V1    0.95760 0.26120 0.06684
 47 V2    0.93222 0.60557 0.23244
 48 V3    0.74391 0.38273 0.59746
 49 V3    0.38273 0.74391 0.09746
 50 V3    0.25609 0.61727 0.40253
 51 V1    0.26120 0.95760 0.56684
 52 V1    0.04240 0.73880 0.93316
 53 Rb1   0.60503 0.71560 0.41550
 54 Rb1   0.39497 0.28440 0.58450
 55 Rb1   0.71560 0.60503 0.91550
 56 Rb1   0.28440 0.39497 0.08450
 57 Ag1   0.97056 0.67668 0.58361
 58 Ag1   0.02944 0.32332 0.41639
 59 Ag1   0.32332 0.02944 0.91639
 60 Ag1   0.67668 0.97056 0.08361
```

| Site | Atoms in the cell | Neighbours (within 1.2 times either atom's nearest, as they are or scaled by covalent radii, with no atom but hydrogen between; a cation among anions lists only those) |
| --- | --- | --- |
| O1 | 4 | 1 V at 1.65 Å; 1 Ag at 2.31 Å; 1 K at 2.94 Å |
| O2 | 4 | 1 V at 1.64 Å; 1 Ag at 2.39 Å; 1 Rb at 2.94 Å |
| O3 | 4 | 1 V at 1.64 Å; 1 K at 2.67 Å; 1 Rb at 2.96 Å |
| O4 | 4 | 2 V at 1.80 Å; 2 Rb at 2.98–3.02 Å |
| O5 | 4 | 2 V at 1.80 Å; 1 K at 2.87 Å; 1 Rb at 3.03 Å |
| O6 | 4 | 2 V at 1.80 Å; 1 K at 2.89 Å; 1 Rb at 3.02 Å |
| O7 | 4 | 1 V at 1.64 Å; 1 Ag at 2.51 Å; 2 K at 2.64–2.65 Å |
| O8 | 4 | 1 V at 1.65 Å; 2 Ag at 2.33–2.54 Å; 1 Rb at 2.84 Å |
| O9 | 4 | 1 V at 1.65 Å; 1 Ag at 2.41 Å; 1 K at 2.62 Å; 1 Rb at 2.83 Å |
| K1 | 2 | 8 O at 2.64–2.94 Å |
| K2 | 2 | 6 O at 2.62–2.67 Å |
| V1 | 4 | 4 O at 1.64–1.80 Å |
| V2 | 4 | 4 O at 1.64–1.80 Å |
| V3 | 4 | 4 O at 1.64–1.80 Å |
| Rb1 | 4 | 8 O at 2.83–3.03 Å |
| Ag1 | 4 | 6 O at 2.31–2.54 Å |

The main run is in r²SCAN, on a 3×3×2 mesh of k-points. Its settings, its last cycles and its gradients are:

```
ENCUT = 600
LASPH = True
EDIFF = 1.2e-05
ISMEAR = 0
SIGMA = 0.03
METAGGA = R2SCAN
LEFG = True

       N       E                     dE             d eps       ncg     rms          rms(c)
DAV:  14    -0.725032583263E+03   -0.19446E-04   -0.25665E-04  7640   0.979E-02    0.577E-02
DAV:  15    -0.725032590630E+03   -0.73676E-05   -0.12163E-04  5936   0.680E-02    0.334E-02
DAV:  16    -0.725032594898E+03   -0.42680E-05   -0.74341E-05  5576   0.573E-02
   1 F= -.72503259E+03 E0= -.72503259E+03  d E =-.290798E-64

Electric field gradients (V/A^2)
---------------------------------------------------------------------
 ion       V_xx      V_yy      V_zz      V_xy      V_xz      V_yz
---------------------------------------------------------------------
   1      10.190    -9.651    -0.539    22.973     6.246   -22.906
   2      -0.111    -1.129     1.239   -22.582     8.406    17.241
   3       5.200    -8.376     3.177    13.001    15.601   -10.244
   4      -0.111    -1.129     1.239   -22.582     8.406    17.241
   5       2.512     7.315    -9.827   -16.448    17.403   -19.226
   6       6.259     0.238    -6.497    14.746    16.540    17.028
   7       2.512     7.315    -9.827   -16.448    17.403   -19.226
   8       4.949     1.839    -6.788    18.873    19.639    14.732
   9       9.359   -34.700    25.341     9.792    12.797    -7.223
  10       2.906   -20.311    17.405   -30.044     7.306    11.986
  11       9.359   -34.700    25.341     9.792    12.797    -7.223
  12      15.612   -21.707     6.094   -24.670     4.619    13.911
  13      -0.111    -1.129     1.239    22.582     8.406   -17.241
  14      10.190    -9.651    -0.539   -22.973     6.246    22.906
  15      -0.111    -1.129     1.239    22.582     8.406   -17.241
  16       5.200    -8.376     3.177   -13.001    15.601    10.244
  17       6.259     0.238    -6.497   -14.746    16.540   -17.028
  18       2.512     7.315    -9.827    16.448    17.403    19.226
  19       4.949     1.839    -6.788   -18.873    19.639   -14.732
  20       2.512     7.315    -9.827    16.448    17.403    19.226
  21       2.906   -20.311    17.405    30.044     7.306   -11.986
  22       9.359   -34.700    25.341    -9.792    12.797     7.223
  23      15.612   -21.707     6.094    24.670     4.619   -13.911
  24       9.359   -34.700    25.341    -9.792    12.797     7.223
  25       5.200    -8.376     3.177    13.001    15.601   -10.244
  26       5.200    -8.376     3.177   -13.001    15.601    10.244
  27      10.190    -9.651    -0.539    22.973     6.246   -22.906
  28      10.190    -9.651    -0.539   -22.973     6.246    22.906
  29       4.949     1.839    -6.788   -18.873    19.639   -14.732
  30       4.949     1.839    -6.788    18.873    19.639    14.732
  31       6.259     0.238    -6.497   -14.746    16.540   -17.028
  32       6.259     0.238    -6.497    14.746    16.540    17.028
  33      15.612   -21.707     6.094    24.670     4.619   -13.911
  34      15.612   -21.707     6.094   -24.670     4.619    13.911
  35       2.906   -20.311    17.405    30.044     7.306   -11.986
  36       2.906   -20.311    17.405   -30.044     7.306    11.986
  37       0.935   -12.020    11.085    -0.000     1.445     0.000
  38      16.065    -7.850    -8.216     0.000     2.601     0.000
  39      16.065    -7.850    -8.216    -0.000     2.601    -0.000
  40       0.935   -12.020    11.085     0.000     1.445     0.000
  41      21.512    -5.043   -16.469    -5.925    27.252    28.173
  42      10.830   -10.364    -0.465     3.550    22.584   -30.134
  43       7.245    -8.679     1.435   -10.646    28.566    23.761
  44      10.830   -10.364    -0.465     3.550    22.584   -30.134
  45      10.830   -10.364    -0.465    -3.550    22.584    30.134
  46      21.512    -5.043   -16.469     5.925    27.252   -28.173
  47      10.830   -10.364    -0.465    -3.550    22.584    30.134
  48       7.245    -8.679     1.435    10.646    28.566   -23.761
  49       7.245    -8.679     1.435   -10.646    28.566    23.761
  50       7.245    -8.679     1.435    10.646    28.566   -23.761
  51      21.512    -5.043   -16.469    -5.925    27.252    28.173
  52      21.512    -5.043   -16.469     5.925    27.252   -28.173
  53      35.836   -34.979    -0.857     4.683     1.870     5.508
  54      35.836   -34.979    -0.857     4.683     1.870     5.508
  55      35.836   -34.979    -0.857    -4.683     1.870    -5.508
  56      35.836   -34.979    -0.857    -4.683     1.870    -5.508
  57      20.113   -33.298    13.185   -15.438    47.502    -0.357
  58      20.113   -33.298    13.185   -15.438    47.502    -0.357
  59      20.113   -33.298    13.185    15.438    47.502     0.357
  60      20.113   -33.298    13.185    15.438    47.502     0.357
```

For an error bar it is repeated in LAK, on a 3×3×2 mesh of k-points. Its settings, its last cycles and its gradients are:

```
ENCUT = 600
LASPH = True
EDIFF = 1.2e-05
ISMEAR = 0
SIGMA = 0.03
METAGGA = LAK
LEFG = True

       N       E                     dE             d eps       ncg     rms          rms(c)
DAV:  23    -0.165588871183E+03    0.41725E-04   -0.27077E-04  5216   0.742E-02    0.284E-01
DAV:  24    -0.165588851176E+03    0.20006E-04   -0.25121E-04  6384   0.574E-02    0.135E-01
DAV:  25    -0.165588855924E+03   -0.47477E-05   -0.57817E-05  3976   0.445E-02
   1 F= -.16558886E+03 E0= -.16558886E+03  d E =-.641066E-78

Electric field gradients (V/A^2)
---------------------------------------------------------------------
 ion       V_xx      V_yy      V_zz      V_xy      V_xz      V_yz
---------------------------------------------------------------------
   1       8.746    -7.597    -1.149    21.105     6.676   -23.435
   2      -1.356     1.436    -0.080   -20.504     9.045    17.953
   3       3.616    -4.887     1.271    13.049    14.871   -11.812
   4      -1.356     1.436    -0.080   -20.504     9.045    17.953
   5       2.348     7.077    -9.425   -15.410    16.754   -18.490
   6       5.754     0.420    -6.173    13.873    15.778    16.302
   7       2.348     7.077    -9.425   -15.410    16.754   -18.490
   8       4.545     1.806    -6.351    17.639    18.634    13.939
   9       9.648   -34.952    25.304     9.254     9.209    -6.736
  10       4.395   -22.258    17.863   -27.835     4.725    11.320
  11       9.648   -34.952    25.304     9.254     9.209    -6.736
  12      15.585   -23.428     7.843   -22.471     2.126    12.967
  13      -1.356     1.436    -0.080    20.504     9.045   -17.953
  14       8.746    -7.597    -1.149   -21.105     6.676    23.435
  15      -1.356     1.436    -0.080    20.504     9.045   -17.953
  16       3.616    -4.887     1.271   -13.049    14.871    11.812
  17       5.754     0.420    -6.173   -13.873    15.778   -16.302
  18       2.348     7.077    -9.425    15.410    16.754    18.490
  19       4.545     1.806    -6.351   -17.639    18.634   -13.939
  20       2.348     7.077    -9.425    15.410    16.754    18.490
  21       4.395   -22.258    17.863    27.835     4.725   -11.320
  22       9.648   -34.952    25.304    -9.254     9.209     6.736
  23      15.585   -23.428     7.843    22.471     2.126   -12.967
  24       9.648   -34.952    25.304    -9.254     9.209     6.736
  25       3.616    -4.887     1.271    13.049    14.871   -11.812
  26       3.616    -4.887     1.271   -13.049    14.871    11.812
  27       8.746    -7.597    -1.149    21.105     6.676   -23.435
  28       8.746    -7.597    -1.149   -21.105     6.676    23.435
  29       4.545     1.806    -6.351   -17.639    18.634   -13.939
  30       4.545     1.806    -6.351    17.639    18.634    13.939
  31       5.754     0.420    -6.173   -13.873    15.778   -16.302
  32       5.754     0.420    -6.173    13.873    15.778    16.302
  33      15.585   -23.428     7.843    22.471     2.126   -12.967
  34      15.585   -23.428     7.843   -22.471     2.126    12.967
  35       4.395   -22.258    17.863    27.835     4.725   -11.320
  36       4.395   -22.258    17.863   -27.835     4.725    11.320
  37       0.940   -11.955    11.015    -0.000     1.468     0.000
  38      15.832    -7.572    -8.260    -0.000     2.112     0.000
  39      15.832    -7.572    -8.260    -0.000     2.112    -0.000
  40       0.940   -11.955    11.015    -0.000     1.468     0.000
  41      20.146    -4.750   -15.396    -5.160    24.864    26.738
  42       9.648    -9.471    -0.177     2.924    20.620   -28.162
  43       6.395    -7.563     1.167    -9.991    26.199    22.074
  44       9.648    -9.471    -0.177     2.924    20.620   -28.162
  45       9.648    -9.471    -0.177    -2.924    20.620    28.162
  46      20.146    -4.750   -15.396     5.160    24.864   -26.738
  47       9.648    -9.471    -0.177    -2.924    20.620    28.162
  48       6.395    -7.563     1.167     9.991    26.199   -22.074
  49       6.395    -7.563     1.167    -9.991    26.199    22.074
  50       6.395    -7.563     1.167     9.991    26.199   -22.074
  51      20.146    -4.750   -15.396    -5.160    24.864    26.738
  52      20.146    -4.750   -15.396     5.160    24.864   -26.738
  53      38.997   -37.690    -1.307     5.048     0.878     5.674
  54      38.997   -37.690    -1.307     5.048     0.878     5.674
  55      38.997   -37.690    -1.307    -5.048     0.878    -5.674
  56      38.997   -37.690    -1.307    -5.048     0.878    -5.674
  57      23.477   -38.431    14.954   -18.119    53.195     0.492
  58      23.477   -38.431    14.954   -18.119    53.195     0.492
  59      23.477   -38.431    14.954    18.119    53.195    -0.492
  60      23.477   -38.431    14.954    18.119    53.195    -0.492
```

At Rb1, atom 53 of the table, the tensor's principal values are -0.17, -36.11 and 36.28 V/Å². As 1 V/Å² is 10²⁰ V/m², Vzz = 3.628×10²¹ V/m², and η = |-0.017 − (-3.611)|/3.628 = 0.99. Its coupling is C_Q = eQVzz/h = 0.02418 × (133.5) × (3.628) = 11.711 MHz.

| Site | Atoms | Vzz (10²¹ V/m²) | η |
| --- | --- | --- | --- |
| O1 | 4 | -3.849 ± 0.123 | 0.46 ± 0.03 |
| O2 | 4 | -3.306 ± 0.107 | 0.47 ± 0.01 |
| O3 | 4 | -2.641 ± 0.023 | 0.52 ± 0.21 |
| O4 | 4 | +3.616 ± 0.168 | 0.35 ± 0.02 |
| O5 | 4 | +3.259 ± 0.163 | 0.31 ± 0.01 |
| O6 | 4 | +3.624 ± 0.210 | 0.18 ± 0.01 |
| O7 | 4 | -3.832 ± 0.039 | 0.69 ± 0.13 |
| O8 | 4 | -4.411 ± 0.188 | 0.07 ± 0.03 |
| O9 | 4 | -3.869 ± 0.143 | 0.45 ± 0.03 |
| K1 | 2 | -1.202 ± 0.007 | 0.88 ± <0.01 |
| K2 | 2 | +1.634 ± 0.032 | 0.04 ± 0.02 |
| V1 | 4 | -4.862 ± 0.328 | 0.55 ± 0.01 |
| V2 | 4 | -4.201 ± 0.329 | 0.71 ± 0.01 |
| V3 | 4 | -4.281 ± 0.322 | 0.63 ± 0.02 |
| Rb1 | 4 | +3.628 ± 0.309 | 0.99 ± 0.02 |
| Ag1 | 4 | +6.564 ± 0.846 | 0.32 ± 0.03 |

| Site | Nucleus | C_Q (MHz) | Lines with no applied or hyperfine field (MHz) |
| --- | --- | --- | --- |
| O1 | ¹⁷O | +2.38 ± 0.08 | 0.43, 0.69 |
| O2 | ¹⁷O | +2.05 ± 0.07 | 0.37, 0.59 |
| O3 | ¹⁷O | +1.63 ± 0.01 | 0.31, 0.47 |
| O4 | ¹⁷O | -2.24 ± 0.10 | 0.38, 0.66 |
| O5 | ¹⁷O | -2.02 ± 0.10 | 0.33, 0.59 |
| O6 | ¹⁷O | -2.24 ± 0.13 | 0.35, 0.67 |
| O7 | ¹⁷O | +2.37 ± 0.02 | 0.51, 0.66 |
| O8 | ¹⁷O | +2.73 ± 0.12 | 0.41, 0.82 |
| O9 | ¹⁷O | +2.39 ± 0.09 | 0.43, 0.69 |
| K1 | ³⁹K | -1.75 ± 0.01 | 0.98 |
| K2 | ³⁹K | +2.38 ± 0.05 | 1.19 |
| V1 | ⁵¹V | +6.11 ± 0.41 | 0.77, 0.80, 1.27 |
| V2 | ⁵¹V | +5.28 ± 0.41 | 0.78, 0.69, 1.07 |
| V3 | ⁵¹V | +5.38 ± 0.40 | 0.74, 0.70, 1.10 |
| Rb1 | ⁸⁷Rb | +11.71 ± 1.00 | 6.75 |

## KV2AgO6, a competing phase

Within 0.02 Å its space group is C2/c, and its cell of 20 atoms has these vectors in Å, which fix x, y and z: a₁ = (-1.2934, 0.0000, 5.5967); a₂ = (5.3108, -4.9305, -0.0280); a₃ = (5.3108, 4.9305, -0.0280). Each atom's number in VASP's tables for this cell (a supercell has its own), its site and its fractional coordinates are:

```
  1 O1    0.98498 0.86604 0.83330
  2 O1    0.01502 0.13396 0.16670
  3 O1    0.51502 0.16670 0.13396
  4 O1    0.48498 0.83330 0.86604
  5 O2    0.84113 0.28532 0.45693
  6 O2    0.15887 0.71468 0.54307
  7 O2    0.65887 0.54307 0.71468
  8 O2    0.34113 0.45693 0.28532
  9 O3    0.71023 0.91390 0.39858
 10 O3    0.28977 0.08610 0.60142
 11 O3    0.78977 0.60142 0.08610
 12 O3    0.21023 0.39858 0.91390
 13 K1    0.75000 0.19703 0.80297
 14 K1    0.25000 0.80297 0.19703
 15 V1    0.77417 0.12357 0.29872
 16 V1    0.22583 0.87643 0.70128
 17 V1    0.72583 0.70128 0.87643
 18 V1    0.27417 0.29872 0.12357
 19 Ag1   0.75000 0.59545 0.40455
 20 Ag1   0.25000 0.40455 0.59545
```

| Site | Atoms in the cell | Neighbours (within 1.2 times either atom's nearest, as they are or scaled by covalent radii, with no atom but hydrogen between; a cation among anions lists only those) |
| --- | --- | --- |
| O1 | 4 | 2 V at 1.80 Å; 2 K at 2.86–2.92 Å |
| O2 | 4 | 1 V at 1.65 Å; 2 Ag at 2.38–2.43 Å; 1 K at 2.66 Å |
| O3 | 4 | 1 V at 1.64 Å; 1 Ag at 2.35 Å; 1 K at 2.81 Å |
| K1 | 2 | 8 O at 2.66–2.92 Å |
| V1 | 4 | 4 O at 1.64–1.80 Å |
| Ag1 | 2 | 6 O at 2.35–2.43 Å |

The main run is in r²SCAN, on a 4×3×3 mesh of k-points. Its settings, its last cycles and its gradients are:

```
ENCUT = 600
LASPH = True
EDIFF = 4e-06
ISMEAR = 0
SIGMA = 0.03
METAGGA = R2SCAN
LEFG = True

       N       E                     dE             d eps       ncg     rms          rms(c)
DAV:   8    -0.236496612458E+03   -0.14850E-04   -0.54180E-04  4960   0.224E-01    0.272E-02
DAV:   9    -0.236496620685E+03   -0.82270E-05   -0.12983E-04  4624   0.118E-01    0.109E-02
DAV:  10    -0.236496622648E+03   -0.19627E-05   -0.26902E-05  2888   0.482E-02
   1 F= -.23649662E+03 E0= -.23649662E+03  d E =-.899323E-67

Electric field gradients (V/A^2)
---------------------------------------------------------------------
 ion       V_xx      V_yy      V_zz      V_xy      V_xz      V_yz
---------------------------------------------------------------------
   1     -16.369     1.731    14.638     0.938    -9.891   -24.131
   2     -16.369     1.731    14.638     0.938    -9.891   -24.131
   3     -16.369     1.731    14.638    -0.938    -9.891    24.131
   4     -16.369     1.731    14.638    -0.938    -9.891    24.131
   5       4.209   -27.594    23.385   -28.130     5.025     9.353
   6       4.209   -27.594    23.385   -28.130     5.025     9.353
   7       4.209   -27.594    23.385    28.130     5.025    -9.353
   8       4.209   -27.594    23.385    28.130     5.025    -9.353
   9      -4.045    -4.343     8.388   -29.527    -3.474     0.995
  10      -4.045    -4.343     8.388   -29.527    -3.474     0.995
  11      -4.045    -4.343     8.388    29.527    -3.474    -0.995
  12      -4.045    -4.343     8.388    29.527    -3.474    -0.995
  13       9.417   -14.069     4.652     0.000    -4.178     0.000
  14       9.417   -14.069     4.652     0.000    -4.178    -0.000
  15     -18.535    -6.821    25.356    22.078   -13.580    19.579
  16     -18.535    -6.821    25.356    22.078   -13.580    19.579
  17     -18.535    -6.821    25.356   -22.078   -13.580   -19.579
  18     -18.535    -6.821    25.356   -22.078   -13.580   -19.579
  19     -20.470   -12.748    33.217    -0.000    -9.104     0.000
  20     -20.470   -12.748    33.217    -0.000    -9.104    -0.000
```

For an error bar it is repeated in LAK, on a 4×3×3 mesh of k-points. Its settings, its last cycles and its gradients are:

```
ENCUT = 600
LASPH = True
EDIFF = 4e-06
ISMEAR = 0
SIGMA = 0.03
METAGGA = LAK
LEFG = True

       N       E                     dE             d eps       ncg     rms          rms(c)
DAV:   9    -0.572535187112E+02    0.30019E-06   -0.24774E-04  5008   0.155E-01    0.173E-02
DAV:  10    -0.572535193807E+02   -0.66947E-06   -0.67900E-05  4240   0.699E-02    0.678E-03
DAV:  11    -0.572535206973E+02   -0.13165E-05   -0.18147E-05  2736   0.448E-02
   1 F= -.57253521E+02 E0= -.57253521E+02  d E =-.181793E-12

Electric field gradients (V/A^2)
---------------------------------------------------------------------
 ion       V_xx      V_yy      V_zz      V_xy      V_xz      V_yz
---------------------------------------------------------------------
   1     -15.788     1.809    13.978     0.543    -9.404   -22.960
   2     -15.788     1.809    13.978     0.543    -9.404   -22.960
   3     -15.788     1.809    13.978    -0.543    -9.404    22.960
   4     -15.788     1.809    13.978    -0.543    -9.404    22.960
   5       7.737   -28.478    20.741   -25.971     5.393     8.514
   6       7.737   -28.478    20.741   -25.971     5.393     8.514
   7       7.737   -28.478    20.741    25.971     5.393    -8.514
   8       7.737   -28.478    20.741    25.971     5.393    -8.514
   9      -5.915    -1.882     7.796   -28.574    -3.291    -0.937
  10      -5.915    -1.882     7.796   -28.574    -3.291    -0.937
  11      -5.915    -1.882     7.796    28.574    -3.291     0.937
  12      -5.915    -1.882     7.796    28.574    -3.291     0.937
  13       9.182   -13.747     4.565     0.000    -4.033    -0.000
  14       9.182   -13.747     4.565     0.000    -4.033     0.000
  15     -17.104    -5.975    23.079    20.565   -12.419    18.567
  16     -17.104    -5.975    23.079    20.565   -12.419    18.567
  17     -17.104    -5.975    23.079   -20.565   -12.419   -18.567
  18     -17.104    -5.975    23.079   -20.565   -12.419   -18.567
  19     -22.455   -14.767    37.222     0.000   -10.754     0.000
  20     -22.455   -14.767    37.222     0.000   -10.754     0.000
```

At V1, atom 15 of the table, the tensor's principal values are 8.34, 34.81 and -43.15 V/Å². As 1 V/Å² is 10²⁰ V/m², Vzz = -4.315×10²¹ V/m², and η = |0.834 − (3.481)|/4.315 = 0.61. Its coupling is C_Q = eQVzz/h = 0.02418 × (-52) × (-4.315) = 5.426 MHz.

| Site | Atoms | Vzz (10²¹ V/m²) | η |
| --- | --- | --- | --- |
| O1 | 4 | +3.457 ± 0.166 | 0.30 ± 0.02 |
| O2 | 4 | -4.564 ± 0.204 | 0.10 ± 0.05 |
| O3 | 4 | -3.379 ± 0.102 | 0.53 ± 0.01 |
| K1 | 2 | -1.407 ± 0.032 | 0.68 ± 0.01 |
| V1 | 4 | -4.315 ± 0.311 | 0.61 ± <0.01 |
| Ag1 | 2 | +3.472 ± 0.438 | 0.27 ± 0.02 |

| Site | Nucleus | C_Q (MHz) | Lines with no applied or hyperfine field (MHz) |
| --- | --- | --- | --- |
| O1 | ¹⁷O | -2.14 ± 0.10 | 0.35, 0.63 |
| O2 | ¹⁷O | +2.82 ± 0.13 | 0.43, 0.85 |
| O3 | ¹⁷O | +2.09 ± 0.06 | 0.40, 0.60 |
| K1 | ³⁹K | -2.05 ± 0.05 | 1.10 |
| V1 | ⁵¹V | +5.43 ± 0.39 | 0.73, 0.71, 1.12 |

## RbVO3, a competing phase

Within 0.02 Å its space group is Pbcm, and its cell of 20 atoms has these vectors in Å, which fix x, y and z: a₁ = (-5.2128, 0.0000, 0.0000); a₂ = (0.0000, 0.0000, -5.6761); a₃ = (0.0000, -11.2751, 0.0000). Each atom's number in VASP's tables for this cell (a supercell has its own), its site and its fractional coordinates are:

```
  1 O1    0.56898 0.00000 0.75000
  2 O1    0.43102 0.50000 0.25000
  3 O1    0.43102 0.00000 0.25000
  4 O1    0.56898 0.50000 0.75000
  5 O2    0.40429 0.75000 0.46656
  6 O2    0.40429 0.25000 0.03344
  7 O2    0.59571 0.25000 0.53344
  8 O2    0.59571 0.75000 0.96656
  9 O3    0.14862 0.75000 0.84794
 10 O3    0.14862 0.25000 0.65206
 11 O3    0.85138 0.25000 0.15206
 12 O3    0.85138 0.75000 0.34794
 13 V1    0.53674 0.75000 0.33517
 14 V1    0.53674 0.25000 0.16483
 15 V1    0.46326 0.25000 0.66483
 16 V1    0.46326 0.75000 0.83517
 17 Rb1   0.06796 0.75000 0.10041
 18 Rb1   0.06796 0.25000 0.39959
 19 Rb1   0.93204 0.25000 0.89959
 20 Rb1   0.93204 0.75000 0.60041
```

| Site | Atoms in the cell | Neighbours (within 1.2 times either atom's nearest, as they are or scaled by covalent radii, with no atom but hydrogen between; a cation among anions lists only those) |
| --- | --- | --- |
| O1 | 4 | 2 V at 1.80 Å; 2 Rb at 2.91 Å |
| O2 | 4 | 1 V at 1.63 Å; 4 Rb at 2.89–3.42 Å |
| O3 | 4 | 1 V at 1.65 Å; 4 Rb at 2.88–3.11 Å |
| V1 | 4 | 4 O at 1.63–1.80 Å |
| Rb1 | 4 | 10 O at 2.88–3.42 Å |

The main run is in r²SCAN, on a 5×4×2 mesh of k-points. Its settings, its last cycles and its gradients are:

```
ENCUT = 600
LASPH = True
EDIFF = 4e-06
ISMEAR = 0
SIGMA = 0.03
METAGGA = R2SCAN
LEFG = True

       N       E                     dE             d eps       ncg     rms          rms(c)
DAV:  11    -0.252283283865E+03   -0.78674E-05   -0.15580E-04  6552   0.128E-01    0.888E-02
DAV:  12    -0.252283288737E+03   -0.48720E-05   -0.57857E-05  4696   0.704E-02    0.362E-02
DAV:  13    -0.252283290645E+03   -0.19084E-05   -0.26586E-05  4128   0.472E-02
   1 F= -.25228329E+03 E0= -.25228329E+03  d E =-.450542E-11

Electric field gradients (V/A^2)
---------------------------------------------------------------------
 ion       V_xx      V_yy      V_zz      V_xy      V_xz      V_yz
---------------------------------------------------------------------
   1     -23.627     9.658    13.969     0.000    -0.000   -25.602
   2     -23.627     9.658    13.969     0.000     0.000    25.602
   3     -23.627     9.658    13.969     0.000    -0.000   -25.602
   4     -23.627     9.658    13.969    -0.000     0.000    25.602
   5     -10.429   -12.069    22.498   -18.733     0.000     0.000
   6     -10.429   -12.069    22.498    18.733    -0.000     0.000
   7     -10.429   -12.069    22.498   -18.733    -0.000     0.000
   8     -10.429   -12.069    22.498    18.733     0.000    -0.000
   9       3.450   -31.540    28.091    10.394     0.000     0.000
  10       3.450   -31.540    28.091   -10.394    -0.000     0.000
  11       3.450   -31.540    28.091    10.394    -0.000     0.000
  12       3.450   -31.540    28.091   -10.394    -0.000    -0.000
  13     -24.736   -18.729    43.464    20.030     0.000    -0.000
  14     -24.736   -18.729    43.464   -20.030     0.000    -0.000
  15     -24.736   -18.729    43.464    20.030     0.000     0.000
  16     -24.736   -18.729    43.464   -20.030     0.000     0.000
  17      -7.740   -28.155    35.895   -18.274     0.000    -0.000
  18      -7.740   -28.155    35.895    18.274    -0.000    -0.000
  19      -7.740   -28.155    35.895   -18.274     0.000    -0.000
  20      -7.740   -28.155    35.895    18.274    -0.000    -0.000
```

For an error bar it is repeated in LAK, on a 5×4×2 mesh of k-points. Its settings, its last cycles and its gradients are:

```
ENCUT = 600
LASPH = True
EDIFF = 4e-06
ISMEAR = 0
SIGMA = 0.03
METAGGA = LAK
LEFG = True

       N       E                     dE             d eps       ncg     rms          rms(c)
DAV:  20    -0.512330163229E+02    0.64850E-05   -0.29692E-04  5424   0.115E-01    0.192E-02
DAV:  21    -0.512330149597E+02    0.13632E-05   -0.56873E-05  3048   0.443E-02    0.449E-02
DAV:  22    -0.512330145589E+02    0.40085E-06   -0.12210E-05  2936   0.359E-02
   1 F= -.51233015E+02 E0= -.51233015E+02  d E =-.529126E-37

Electric field gradients (V/A^2)
---------------------------------------------------------------------
 ion       V_xx      V_yy      V_zz      V_xy      V_xz      V_yz
---------------------------------------------------------------------
   1     -22.503     9.470    13.033     0.000    -0.000   -24.512
   2     -22.503     9.470    13.033     0.000     0.000    24.512
   3     -22.503     9.470    13.033     0.000    -0.000   -24.512
   4     -22.503     9.470    13.033    -0.000     0.000    24.512
   5     -11.641    -8.236    19.877   -20.508     0.000     0.000
   6     -11.641    -8.236    19.877    20.508    -0.000    -0.000
   7     -11.641    -8.236    19.877   -20.508    -0.000     0.000
   8     -11.641    -8.236    19.877    20.508     0.000    -0.000
   9       7.532   -32.994    25.462     9.382    -0.000     0.000
  10       7.532   -32.994    25.462    -9.382     0.000     0.000
  11       7.532   -32.994    25.462     9.382    -0.000    -0.000
  12       7.532   -32.994    25.462    -9.382     0.000    -0.000
  13     -22.129   -17.991    40.120    18.466     0.000    -0.000
  14     -22.129   -17.991    40.120   -18.466     0.000    -0.000
  15     -22.129   -17.991    40.120    18.466     0.000     0.000
  16     -22.129   -17.991    40.120   -18.466     0.000     0.000
  17      -7.689   -31.224    38.913   -20.350     0.000    -0.000
  18      -7.689   -31.224    38.913    20.350     0.000     0.000
  19      -7.689   -31.224    38.913   -20.350    -0.000    -0.000
  20      -7.689   -31.224    38.913    20.350    -0.000     0.000
```

At Rb1, atom 17 of the table, the tensor's principal values are 2.98, 35.90 and -38.88 V/Å². As 1 V/Å² is 10²⁰ V/m², Vzz = -3.888×10²¹ V/m², and η = |0.298 − (3.590)|/3.888 = 0.85. Its coupling is C_Q = eQVzz/h = 0.02418 × (133.5) × (-3.888) = -12.550 MHz.

| Site | Atoms | Vzz (10²¹ V/m²) | η |
| --- | --- | --- | --- |
| O1 | 4 | +3.751 ± 0.168 | 0.26 ± <0.01 |
| O2 | 4 | -3.000 ± 0.052 | 0.50 ± 0.20 |
| O3 | 4 | -3.439 ± 0.067 | 0.63 ± 0.18 |
| V1 | 4 | +4.346 ± 0.334 | 0.93 ± 0.01 |
| Rb1 | 4 | -3.888 ± 0.408 | 0.85 ± 0.04 |

| Site | Nucleus | C_Q (MHz) | Lines with no applied or hyperfine field (MHz) |
| --- | --- | --- | --- |
| O1 | ¹⁷O | -2.32 ± 0.10 | 0.37, 0.69 |
| O2 | ¹⁷O | +1.86 ± 0.03 | 0.35, 0.53 |
| O3 | ¹⁷O | +2.13 ± 0.04 | 0.44, 0.60 |
| V1 | ⁵¹V | -5.46 ± 0.42 | 0.99, 0.73, 1.06 |
| Rb1 | ⁸⁷Rb | -12.55 ± 1.32 | 6.98 |

## Pictures

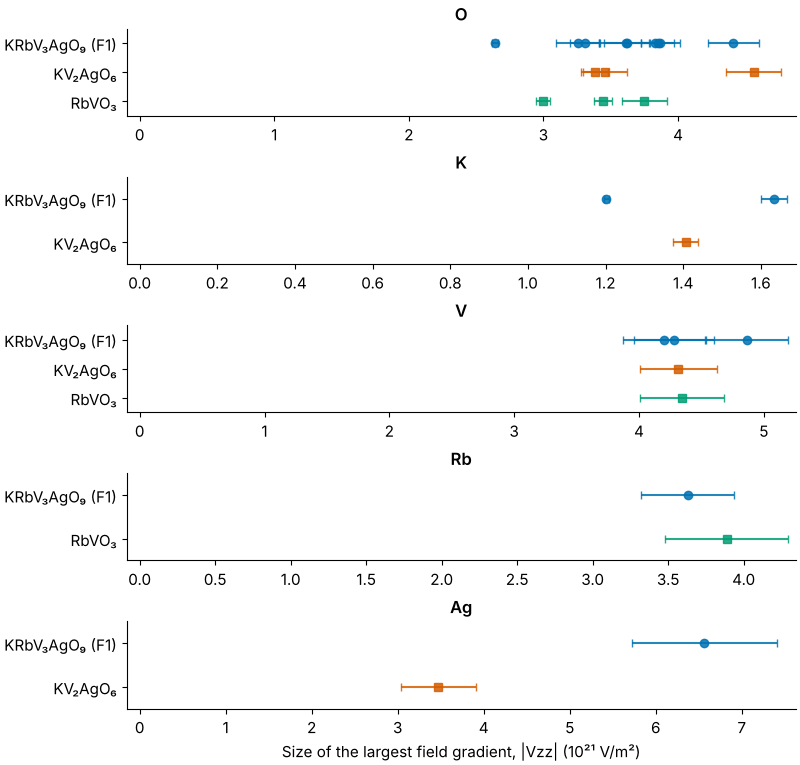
The size of the largest principal field gradient, |Vzz|, at each site of KRbV3AgO9 (F1), as circles, and of its competing phases, as squares, in VASP's r²SCAN. A bar is the change to LAK. Each element has its own scale.

## Wall times

Each is the whole time from the start to the converged result. Like runs can differ several times over from one machine to another.

```
VASP, r²SCAN, field gradients, KRbV3AgO9 (F1-1), 60 atoms, 600 eV, 3×3×2 k-points: 21.8 min on 16 virtual CPU cores (AMD EPYC)
VASP, LAK, field gradients, KRbV3AgO9 (F1-1), 60 atoms, 600 eV, 3×3×2 k-points: 40.2 min on 16 virtual CPU cores (AMD EPYC)
VASP, r²SCAN, field gradients, KV2AgO6, 20 atoms, 600 eV, 4×3×3 k-points: 4.0 min on 16 virtual CPU cores (AMD EPYC)
VASP, LAK, field gradients, KV2AgO6, 20 atoms, 600 eV, 4×3×3 k-points: 5.5 min on 16 virtual CPU cores (AMD EPYC)
VASP, r²SCAN, field gradients, RbVO3, 20 atoms, 600 eV, 5×4×2 k-points: 7.9 min on 16 virtual CPU cores (Intel(R) Xeon(R) Processor)
VASP, LAK, field gradients, RbVO3, 20 atoms, 600 eV, 5×4×2 k-points: 4.7 min on 16 virtual CPU cores (AMD EPYC)
```

## Warnings and later runs

These are from the report's output for this calculation, and apply here too.

Warning: VASP freezes the atoms' inner shells, so their response is missing from its field gradients, and from their ±. In tests with a second program, our DFT code, freezing them usually left the gradients too small at Ag, often by more than such a ±. Any quadrupole coupling, splitting or resonance there would share that error.
